# Absorption with the atoms in motion: Si3Ge3C10Se2S2N20F20, polymorph S2

The nominal charges in Si3Ge3C10Se2S2N20F20 are Si +4, Ge +4, C +4, Se +4, S +4, N -3 and F -1.

## Absorption with the atoms in motion, of Si3Ge3C10Se2S2N20F20 in polymorph S2

Structure: S2 (P1), 60 atoms

Displacing a supercell's atoms lets light drive transitions that the static crystal forbids, by momentum or by symmetry, and it shifts and smears the allowed ones. So the independent-particle spectrum of the main supercell of 120 atoms, from the calculation of the gap against temperature, is compared at rest and as displaced for 300 K. Each is VASP's, in r²SCAN+rVV10 at the held density, on a 3×3×2 mesh of 9 distinct wave vectors, with Gaussians of 0.1 eV. It is used up to 4.47 eV, within which the empty bands cover every transition. The density comes from one wave vector and the mesh need not have the crystal's symmetry, so directions that should be alike can differ a little.

### At rest

The least gap on the mesh is 0.4734 eV. VASP printed these diagonal components:

```
  frequency dependent IMAGINARY DIELECTRIC FUNCTION (independent particle, no local field effects) density-density
     E(ev)      X         Y         Z
    0.000000   -0.000000   -0.000000   -0.000000
    0.100000    0.000000    0.000000    0.000000
    0.200000    0.000009    0.000000    0.000001
    0.300000    0.001226    0.000004    0.000118
    0.400000    0.024313    0.000068    0.002301
    0.500000    0.074505    0.000193    0.006769
    0.600000    0.040055    0.000090    0.003392
    0.700000    0.004418    0.000008    0.000317
    0.800000    0.132849    0.000035    0.000294
    0.900000    5.771663    0.001498    0.012555
    1.000000   34.076551    0.008877    0.074520
    1.100000   27.328537    0.007326    0.062562
    1.200000    2.978178    0.001050    0.010478
    1.300000    0.044370    0.000070    0.000968
    1.400000    0.000105    0.000005    0.000031
    1.500000    0.000003    0.000002    0.000001
    1.600000    0.000001    0.000006    0.000005
    1.700000    0.000095    0.000338    0.000261
    1.800000    0.001644    0.002926    0.002100
    1.900000    0.004778    0.010434    0.003236
    2.000000    0.017808    0.186626    0.009463
    2.100000    0.211145    1.783819    0.087264
    2.200000    1.136164    4.026609    0.314797
    2.300000    2.426348    2.641634    0.518942
    2.400000    0.996937    0.554226    0.210436
    2.500000    0.068578    0.039955    0.019777
    2.600000    0.012003    0.008242    0.012913
    2.700000    0.062333    0.019941    0.087670
    2.800000    0.396712    0.127787    0.520596
    2.900000    0.459790    0.155039    0.592108
    3.000000    0.084415    0.073571    0.134003
    3.100000    0.061826    0.501855    0.265914
    3.200000    0.157792    1.362187    0.722071
    3.300000    0.211847    1.726775    1.059018
    3.400000    0.332597    1.069233    1.066691
    3.500000    0.664374    0.403769    1.139213
    3.600000    0.332145    0.156999    0.699325
    3.700000    0.072361    0.077917    0.386325
    3.800000    0.066739    0.090700    0.562452
    3.900000    0.328273    0.070264    0.639079
    4.000000    0.770258    0.121530    0.974008
    4.100000    0.591255    0.217234    0.765919
    4.200000    0.317147    0.183173    0.641699
    4.300000    0.346811    0.141344    0.544378
    4.400000    0.393652    0.162675    0.460619
```

### At 300 K, snapshot 2

The least gap on the mesh is 0.5870 eV. VASP printed these diagonal components:

```
  frequency dependent IMAGINARY DIELECTRIC FUNCTION (independent particle, no local field effects) density-density
     E(ev)      X         Y         Z
    0.000000    0.000000    0.000000    0.000000
    0.100000    0.000007    0.000068    0.000000
    0.200000    0.000007    0.000079    0.000000
    0.300000    0.000009    0.000014    0.000001
    0.400000    0.001077    0.000005    0.000074
    0.500000    0.019033    0.000082    0.001269
    0.600000    0.047683    0.000193    0.003180
    0.700000    0.024008    0.000096    0.002582
    0.800000    0.116514    0.000058    0.001864
    0.900000    5.185836    0.000895    0.007301
    1.000000   33.683533    0.005809    0.045876
    1.100000   29.735462    0.005182    0.040686
    1.200000    3.567590    0.000889    0.006435
    1.300000    0.059054    0.000365    0.002246
    1.400000    0.000993    0.000228    0.001400
    1.500000    0.000358    0.000088    0.000529
    1.600000    0.000029    0.000086    0.000036
    1.700000    0.000767    0.012991    0.000188
    1.800000    0.016368    0.298809    0.004165
    1.900000    0.068483    1.066091    0.018407
    2.000000    0.239773    1.538130    0.061219
    2.100000    0.431910    2.638518    0.103361
    2.200000    0.560255    2.722299    0.099275
    2.300000    1.761416    0.909575    0.228007
    2.400000    1.648164    0.271077    0.222062
    2.500000    0.261297    0.055260    0.066522
    2.600000    0.067982    0.017331    0.062404
    2.700000    0.058296    0.021396    0.073491
    2.800000    0.320884    0.126719    0.404202
    2.900000    0.394322    0.230429    0.522849
    3.000000    0.155124    0.423282    0.277875
    3.100000    0.167908    0.940537    0.556515
    3.200000    0.268273    1.709097    0.942575
    3.300000    0.257947    1.406982    0.714036
    3.400000    0.294204    0.612094    0.625308
    3.500000    0.610750    0.451582    0.950107
    3.600000    0.309549    0.150331    0.439239
    3.700000    0.138887    0.076817    0.303848
    3.800000    0.196045    0.135863    0.782843
    3.900000    0.236662    0.151468    1.121351
    4.000000    0.462553    0.207320    0.981634
    4.100000    0.415997    0.335724    0.728106
    4.200000    0.268671    0.325623    0.550725
    4.300000    0.312835    0.326639    0.469644
    4.400000    0.405480    0.500238    0.591664
```

### At 300 K, snapshot 4

The least gap on the mesh is 0.5201 eV. VASP printed these diagonal components:

```
  frequency dependent IMAGINARY DIELECTRIC FUNCTION (independent particle, no local field effects) density-density
     E(ev)      X         Y         Z
    0.000000   -0.000000   -0.000000   -0.000000
    0.100000    0.000001    0.000009    0.000000
    0.200000    0.000010    0.000064    0.000000
    0.300000    0.000086    0.000060    0.000002
    0.400000    0.002459    0.000009    0.000072
    0.500000    0.010758    0.000005    0.000301
    0.600000    0.008173    0.000006    0.000315
    0.700000    0.020351    0.000037    0.001645
    0.800000    0.030383    0.000058    0.002511
    0.900000    0.019525    0.000017    0.000623
    1.000000    1.213546    0.000119    0.006561
    1.100000   15.181524    0.000945    0.078222
    1.200000   25.834427    0.001531    0.132959
    1.300000    5.979449    0.000534    0.033342
    1.400000    0.188504    0.000120    0.002492
    1.500000    0.000834    0.000037    0.000132
    1.600000    0.000049    0.000253    0.000119
    1.700000    0.000232    0.000550    0.000229
    1.800000    0.002435    0.009376    0.001117
    1.900000    0.021035    0.105922    0.005967
    2.000000    0.083178    0.413647    0.024272
    2.100000    0.572677    2.349641    0.163938
    2.200000    2.078304    4.036212    0.448055
    2.300000    2.384533    1.526764    0.494513
    2.400000    0.555178    0.178721    0.121654
    2.500000    0.070594    0.054834    0.027519
    2.600000    0.019385    0.013564    0.018758
    2.700000    0.080971    0.030702    0.083983
    2.800000    0.637857    0.159513    0.622864
    2.900000    0.825001    0.354883    0.860414
    3.000000    0.274164    0.376059    0.381174
    3.100000    0.208917    0.956874    0.599894
    3.200000    0.334584    1.867505    1.217953
    3.300000    0.326619    0.945848    0.994730
    3.400000    0.792827    0.401692    1.262537
    3.500000    0.788011    0.242635    1.436368
    3.600000    0.275457    0.085396    0.959181
    3.700000    0.481978    0.088087    0.966284
    3.800000    0.698425    0.070439    1.048317
    3.900000    0.479927    0.061061    0.729830
    4.000000    0.352869    0.170009    0.606953
    4.100000    0.446277    0.374264    0.978048
    4.200000    0.515602    0.270630    1.070179
    4.300000    0.762496    0.194141    0.903488
    4.400000    0.933008    0.284591    0.932548
```

### At 300 K, snapshot 6

The least gap on the mesh is 0.3281 eV. VASP printed these diagonal components:

```
  frequency dependent IMAGINARY DIELECTRIC FUNCTION (independent particle, no local field effects) density-density
     E(ev)      X         Y         Z
    0.000000   -0.000000   -0.000000   -0.000000
    0.100000    0.000039    0.000086    0.000046
    0.200000    0.001534    0.002932    0.001850
    0.300000    0.008532    0.013915    0.010281
    0.400000    0.006659    0.009173    0.007952
    0.500000    0.003373    0.000845    0.001027
    0.600000    0.027106    0.000055    0.001750
    0.700000    0.037579    0.000063    0.002406
    0.800000    0.007341    0.000038    0.001237
    0.900000    0.005284    0.000113    0.003683
    1.000000    0.562145    0.000141    0.004090
    1.100000   10.662264    0.001426    0.033493
    1.200000   27.501964    0.003775    0.087437
    1.300000    9.635661    0.001468    0.032446
    1.400000    0.458708    0.000220    0.001907
    1.500000    0.003229    0.000443    0.000482
    1.600000    0.000931    0.012871    0.002699
    1.700000    0.010564    0.233498    0.010714
    1.800000    0.039386    0.666048    0.029671
    1.900000    0.137998    0.676240    0.109346
    2.000000    0.520378    2.110760    0.400171
    2.100000    0.534304    3.202045    0.240996
    2.200000    0.608072    1.819314    0.079412
    2.300000    2.154922    0.347855    0.285928
    2.400000    1.607944    0.170535    0.224627
    2.500000    0.233749    0.033513    0.053445
    2.600000    0.075571    0.026460    0.027391
    2.700000    0.090668    0.053975    0.096975
    2.800000    0.300843    0.233731    0.570360
    2.900000    0.352489    0.486861    0.743319
    3.000000    0.112100    0.379292    0.272957
    3.100000    0.169187    0.583715    0.423925
    3.200000    0.479158    1.424298    1.106303
    3.300000    0.578360    1.077035    1.244497
    3.400000    0.665357    0.522091    1.383123
    3.500000    0.432430    0.246406    0.869525
    3.600000    0.285539    0.183488    0.618325
    3.700000    0.265810    0.195204    0.772032
    3.800000    0.316298    0.149209    0.714714
    3.900000    0.783402    0.207574    0.558410
    4.000000    0.603139    0.205992    0.627275
    4.100000    0.440636    0.169433    0.638587
    4.200000    0.523353    0.191530    0.711111
    4.300000    0.715589    0.321038    0.907294
    4.400000    0.809860    0.375442    0.832101
```

### At 300 K, snapshot 8

The least gap on the mesh is 0.7268 eV. VASP printed these diagonal components:

```
  frequency dependent IMAGINARY DIELECTRIC FUNCTION (independent particle, no local field effects) density-density
     E(ev)      X         Y         Z
    0.000000   -0.000000   -0.000000   -0.000000
    0.100000    0.000000    0.000001    0.000000
    0.200000    0.000000    0.000000    0.000000
    0.300000    0.000000    0.000000    0.000000
    0.400000    0.000000    0.000000    0.000000
    0.500000    0.000034    0.000000    0.000006
    0.600000    0.001478    0.000017    0.000239
    0.700000    0.013084    0.000122    0.001757
    0.800000    0.038360    0.000256    0.003927
    0.900000    0.025769    0.000156    0.002408
    1.000000    0.002663    0.000017    0.000249
    1.100000    0.017384    0.000041    0.000310
    1.200000    1.266439    0.000396    0.005441
    1.300000   12.597106    0.001401    0.038704
    1.400000   17.025011    0.001204    0.048664
    1.500000    3.125627    0.000163    0.008651
    1.600000    0.077948    0.000011    0.000213
    1.700000    0.000284    0.000445    0.000102
    1.800000    0.000440    0.009682    0.001022
    1.900000    0.005817    0.168376    0.007379
    2.000000    0.059290    1.157688    0.055313
    2.100000    0.220068    3.055568    0.179042
    2.200000    0.748455    3.383725    0.288782
    2.300000    2.909194    3.189607    0.509845
    2.400000    1.866394    0.872371    0.255727
    2.500000    0.182167    0.082834    0.040651
    2.600000    0.048090    0.027693    0.063396
    2.700000    0.048706    0.029604    0.066025
    2.800000    0.198399    0.095226    0.249527
    2.900000    0.537235    0.311046    0.721992
    3.000000    0.272255    0.504247    0.542579
    3.100000    0.111316    0.927889    0.629898
    3.200000    0.121661    0.675922    0.427793
    3.300000    0.464115    0.418437    0.663681
    3.400000    0.919361    0.925533    1.474335
    3.500000    0.409870    0.539755    1.097731
    3.600000    0.137958    0.201054    0.549695
    3.700000    0.083770    0.086127    0.256291
    3.800000    0.332649    0.115067    0.486583
    3.900000    0.780384    0.196009    1.000613
    4.000000    0.620879    0.195196    1.008725
    4.100000    0.598838    0.314597    0.847042
    4.200000    0.856823    0.566240    1.061268
    4.300000    0.527089    0.338795    0.911044
    4.400000    0.293348    0.144257    0.787499
```

### The onset and the weight

VASP's data file has the same curves more finely. Averaged over the three directions, over steps of 0.02 eV, and over each pair of arrangements, they are:

```
E (eV), at rest, snapshots 2 and 4, snapshots 6 and 8
0.12 0.0000 0.0000 0.0001
0.14 0.0000 0.0000 0.0002
0.16 0.0000 0.0000 0.0003
0.18 0.0000 0.0000 0.0006
0.20 0.0000 0.0000 0.0011
0.22 0.0000 0.0000 0.0017
0.24 0.0000 0.0000 0.0026
0.26 0.0001 0.0000 0.0036
0.28 0.0002 0.0000 0.0046
0.30 0.0005 0.0000 0.0054
0.32 0.0010 0.0000 0.0060
0.34 0.0019 0.0001 0.0060
0.36 0.0034 0.0002 0.0057
0.38 0.0058 0.0003 0.0049
0.40 0.0090 0.0006 0.0040
0.42 0.0129 0.0011 0.0030
0.44 0.0173 0.0017 0.0021
0.46 0.0215 0.0027 0.0014
0.48 0.0250 0.0039 0.0010
0.50 0.0271 0.0053 0.0009
0.52 0.0273 0.0067 0.0011
0.54 0.0258 0.0081 0.0017
0.56 0.0228 0.0092 0.0026
0.58 0.0188 0.0098 0.0037
0.60 0.0145 0.0099 0.0051
0.62 0.0105 0.0096 0.0065
0.64 0.0071 0.0090 0.0077
0.66 0.0045 0.0085 0.0086
0.68 0.0027 0.0081 0.0091
0.70 0.0016 0.0081 0.0092
0.72 0.0013 0.0085 0.0090
0.74 0.0023 0.0092 0.0087
0.76 0.0062 0.0108 0.0085
0.78 0.0175 0.0150 0.0085
0.80 0.0467 0.0262 0.0085
0.82 0.1155 0.0541 0.0085
0.84 0.2637 0.1166 0.0082
0.86 0.5566 0.2444 0.0077
0.88 1.0855 0.4816 0.0069
0.90 1.9560 0.8827 0.0063
0.92 3.2564 1.4988 0.0067
0.94 5.0094 2.3562 0.0098
0.96 7.1202 3.4307 0.0197
0.98 9.3510 4.6323 0.0443
1.00 11.3472 5.8139 0.0981
1.02 12.7228 6.8082 0.2043
1.04 13.1809 7.4822 0.3954
1.06 12.6175 7.7843 0.7080
1.08 11.1602 7.7557 1.1721
1.10 9.1211 7.5000 1.7939
1.12 6.8881 7.1255 2.5390
1.14 4.8066 6.6944 3.3254
1.16 3.0995 6.2067 4.0361
1.18 1.8470 5.6245 4.5515
1.20 1.0173 4.9163 4.7928
1.22 0.5180 4.0922 4.7548
1.24 0.2439 3.2107 4.5112
1.26 0.1063 2.3572 4.1858
1.28 0.0429 1.6117 3.9001
1.30 0.0161 1.0232 3.7249
1.32 0.0056 0.6021 3.6550
1.34 0.0018 0.3282 3.6206
1.36 0.0005 0.1657 3.5266
1.38 0.0002 0.0775 3.2988
1.40 0.0000 0.0337 2.9147
1.42 0.0000 0.0137 2.4083
1.44 0.0000 0.0053 1.8504
1.46 0.0000 0.0020 1.3181
1.48 0.0000 0.0008 0.8691
1.50 0.0000 0.0003 0.5300
1.52 0.0000 0.0002 0.2989
1.54 0.0000 0.0001 0.1560
1.56 0.0000 0.0001 0.0757
1.58 0.0000 0.0001 0.0348
1.60 0.0000 0.0001 0.0165
1.62 0.0000 0.0001 0.0105
1.64 0.0000 0.0003 0.0116
1.66 0.0001 0.0005 0.0176
1.68 0.0001 0.0012 0.0281
1.70 0.0002 0.0026 0.0428
1.72 0.0004 0.0055 0.0610
1.74 0.0007 0.0109 0.0809
1.76 0.0011 0.0202 0.0997
1.78 0.0016 0.0348 0.1147
1.80 0.0022 0.0558 0.1240
1.82 0.0029 0.0832 0.1278
1.84 0.0036 0.1156 0.1291
1.86 0.0043 0.1503 0.1340
1.88 0.0050 0.1840 0.1503
1.90 0.0062 0.2141 0.1858
1.92 0.0084 0.2403 0.2465
1.94 0.0130 0.2654 0.3344
1.96 0.0224 0.2950 0.4471
1.98 0.0403 0.3359 0.5777
2.00 0.0727 0.3948 0.7172
2.02 0.1267 0.4766 0.8562
2.04 0.2107 0.5838 0.9858
2.06 0.3321 0.7166 1.0978
2.08 0.4945 0.8722 1.1838
2.10 0.6960 1.0437 1.2363
2.12 0.9274 1.2197 1.2512
2.14 1.1736 1.3848 1.2326
2.16 1.4162 1.5215 1.1952
2.18 1.6376 1.6144 1.1620
2.20 1.8229 1.6539 1.1576
2.22 1.9606 1.6390 1.1981
2.24 2.0410 1.5761 1.2835
2.26 2.0549 1.4769 1.3949
2.28 1.9946 1.3537 1.4998
2.30 1.8579 1.2171 1.5616
2.32 1.6515 1.0737 1.5518
2.34 1.3939 0.9273 1.4586
2.36 1.1120 0.7805 1.2902
2.38 0.8357 0.6365 1.0711
2.40 0.5902 0.5004 0.8338
2.42 0.3913 0.3777 0.6090
2.44 0.2437 0.2738 0.4186
2.46 0.1431 0.1917 0.2727
2.48 0.0801 0.1313 0.1709
2.50 0.0438 0.0903 0.1061
2.52 0.0248 0.0645 0.0689
2.54 0.0158 0.0493 0.0504
2.56 0.0121 0.0409 0.0433
2.58 0.0109 0.0362 0.0426
2.60 0.0111 0.0333 0.0448
2.62 0.0125 0.0314 0.0478
2.64 0.0159 0.0310 0.0505
2.66 0.0228 0.0334 0.0530
2.68 0.0357 0.0415 0.0569
2.70 0.0574 0.0590 0.0648
2.72 0.0911 0.0903 0.0805
2.74 0.1389 0.1390 0.1077
2.76 0.2008 0.2063 0.1493
2.78 0.2731 0.2888 0.2060
2.80 0.3478 0.3783 0.2751
2.82 0.4135 0.4620 0.3502
2.84 0.4579 0.5262 0.4219
2.86 0.4716 0.5601 0.4800
2.88 0.4513 0.5600 0.5154
2.90 0.4011 0.5301 0.5238
2.92 0.3313 0.4807 0.5062
2.94 0.2554 0.4248 0.4693
2.96 0.1857 0.3739 0.4234
2.98 0.1317 0.3360 0.3799
3.00 0.0988 0.3159 0.3484
3.02 0.0893 0.3167 0.3352
3.04 0.1036 0.3411 0.3430
3.06 0.1411 0.3919 0.3711
3.08 0.2001 0.4700 0.4166
3.10 0.2774 0.5729 0.4747
3.12 0.3681 0.6923 0.5386
3.14 0.4662 0.8151 0.6006
3.16 0.5652 0.9256 0.6525
3.18 0.6599 1.0087 0.6880
3.20 0.7467 1.0540 0.7048
3.22 0.8239 1.0573 0.7058
3.24 0.8901 1.0211 0.6991
3.26 0.9433 0.9535 0.6961
3.28 0.9804 0.8666 0.7083
3.30 0.9978 0.7750 0.7424
3.32 0.9928 0.6945 0.7979
3.34 0.9660 0.6384 0.8654
3.36 0.9225 0.6157 0.9292
3.38 0.8713 0.6272 0.9716
3.40 0.8237 0.6656 0.9791
3.42 0.7886 0.7163 0.9467
3.44 0.7692 0.7619 0.8795
3.46 0.7609 0.7871 0.7898
3.48 0.7534 0.7820 0.6924
3.50 0.7345 0.7448 0.6001
3.52 0.6959 0.6808 0.5202
3.54 0.6359 0.5999 0.4549
3.56 0.5598 0.5143 0.4028
3.58 0.4770 0.4351 0.3617
3.60 0.3968 0.3711 0.3299
3.62 0.3261 0.3273 0.3064
3.64 0.2684 0.3050 0.2906
3.66 0.2248 0.3028 0.2816
3.68 0.1953 0.3170 0.2774
3.70 0.1797 0.3431 0.2767
3.72 0.1773 0.3760 0.2788
3.74 0.1860 0.4109 0.2847
3.76 0.2024 0.4434 0.2972
3.78 0.2217 0.4700 0.3193
3.80 0.2397 0.4880 0.3532
3.82 0.2545 0.4963 0.3984
3.84 0.2675 0.4955 0.4514
3.86 0.2834 0.4876 0.5055
3.88 0.3083 0.4758 0.5529
3.90 0.3468 0.4635 0.5866
3.92 0.3996 0.4535 0.6029
3.94 0.4625 0.4478 0.6021
3.96 0.5269 0.4475 0.5883
3.98 0.5825 0.4529 0.5669
4.00 0.6205 0.4639 0.5437
4.02 0.6357 0.4794 0.5226
4.04 0.6283 0.4978 0.5061
4.06 0.6027 0.5169 0.4961
4.08 0.5659 0.5339 0.4942
4.10 0.5249 0.5459 0.5022
4.12 0.4854 0.5508 0.5211
4.14 0.4505 0.5473 0.5499
4.16 0.4217 0.5360 0.5853
4.18 0.3988 0.5191 0.6212
4.20 0.3809 0.5004 0.6510
4.22 0.3673 0.4843 0.6688
4.24 0.3572 0.4744 0.6721
4.26 0.3503 0.4730 0.6620
4.28 0.3462 0.4804 0.6429
4.30 0.3442 0.4952 0.6202
4.32 0.3435 0.5151 0.5987
4.34 0.3428 0.5378 0.5805
4.36 0.3413 0.5614 0.5658
4.38 0.3395 0.5848 0.5529
4.40 0.3393 0.6079 0.5404
4.42 0.3443 0.6305 0.5275
4.44 0.3587 0.6520 0.5149
```

Each is summed from zero, a row standing for 0.01 eV on either side, and the table gives the photon energy by which the area reaches each value. Areas are used since the mesh leaves spikes in the curve itself.

| Area under ε₂ from zero (eV) | Reached at rest by (eV) | At 300 K, snapshots 2 and 4 (eV) | At 300 K, snapshots 6 and 8 (eV) | Shift (meV) |
| --- | --- | --- | --- | --- |
| 0.01 | 0.834 | 0.863 | 1.023 | +109 ± 80 |
| 0.03 | 0.874 | 0.900 | 1.065 | +108 ± 82 |
| 0.1 | 0.914 | 0.943 | 1.113 | +114 ± 85 |
| 0.3 | 0.957 | 0.994 | 1.172 | +126 ± 89 |
| 1 | 1.025 | 1.091 | 1.338 | +190 ± 124 |

The area in each window, in eV, shows how the motion changes the absorption there.

| Window (eV) | At rest | At 300 K |
| --- | --- | --- |
| 0.0 to 0.5 | 0.0022 | 0.0007 ± 0.0004 |
| 0.5 to 1.0 | 0.6922 | 0.1703 ± 0.1650 |
| 1.0 to 1.5 | 1.6614 | 1.5270 ± 0.1596 |
| 1.5 to 2.0 | 0.0030 | 0.0634 ± 0.0192 |
| 2.0 to 2.5 | 0.5049 | 0.4987 ± 0.0290 |
| 2.5 to 3.0 | 0.0888 | 0.1162 ± 0.0034 |
| 3.0 to 3.5 | 0.3264 | 0.3508 ± 0.0108 |
| 3.5 to 4.0 | 0.1819 | 0.2167 ± 0.0075 |

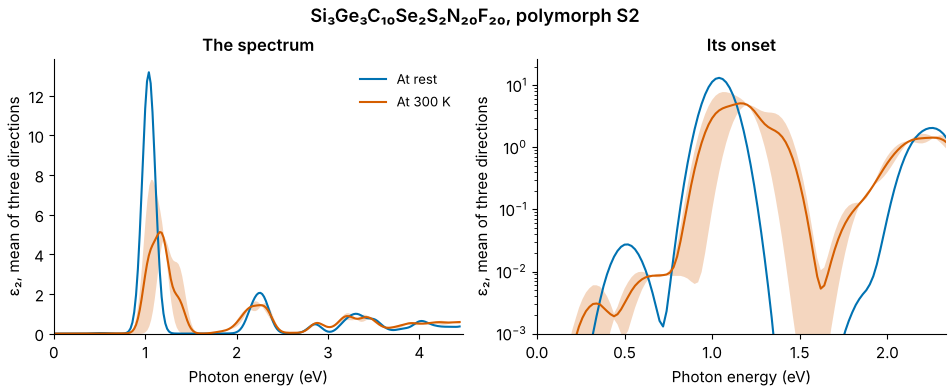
The imaginary part of the permittivity in a supercell of 120 atoms of PET-MAD's structure, at rest and displaced as at 300 K, on a linear and a logarithmic scale. The shading spans the two pairs of arrangements. Both curves have the same Gaussian smearing of 0.1 eV.

### Limits

Both curves are for PET-MAD's version of the structure, and not DFT's. At rest its gap is 0.47 eV where DFT's structure has 0.60 eV, and DFT's root mean square force on it is 0.36 eV/Å. So its band edges and its spectrum at rest differ from the polymorph's own, which no bar covers.

The mesh's least gap at rest is 0.47 eV, against 0.47 eV at the wave vectors where the gap's shift is followed. A mesh this coarse can leave false peaks in either curve, and no finer one was tried.

The smallest areas can follow the smearing's tail and each arrangement's outermost levels, whose least gaps on the mesh are 0.59, 0.52, 0.33 and 0.73 eV. Those depend on the supercell's size, so these shifts aren't the gap's.

Electrons and holes don't interact, the gap is that of r²SCAN+rVV10, and spin–orbit coupling, thermal expansion and polar waves longer than the supercell are left out.

The bars are half the difference between two pairs of arrangements, and at least one in the last digit. They cover sampling alone, and two pairs can agree by chance.

The arrangements are snapshots of classical dynamics in PET-MAD, with no zero-point motion. The farthest that an atom lies from its site in each is 3.29, 3.24, 3.19 and 3.77 Å.

### Wall time and hardware

VASP, r²SCAN+rVV10, self-consistent density and optical spectrum of a supercell of 120 atoms: 58 min of wall time in one run, on 60 virtual x86-64 CPUs of shared hosts, with one rank on each or on every other one
VASP, r²SCAN+rVV10, self-consistent density and optical spectrum of a supercell of 120 atoms: a median of 76.5 min of wall time each (51 to 88 over 4 runs, to the nearest minute), on 16 virtual x86-64 CPUs of shared hosts
